# Bound pairs of defects: Ba12Zr2Ti2Si3Ge3Pb2O36, polymorph F1

The nominal charges in Ba12Zr2Ti2Si3Ge3Pb2O36 are Ba +2, Zr +4, Ti +4, Si +4, Ge +4, Pb +4 and O -2.

Defects of opposite charge attract, and two antisites that undo each other can sit side by side. So the cheapest neutral exchanges or pairs of vacancies were put in one cell and relaxed, the first on its chosen site and the second on the nearest site of its kind. A vacancy near its own interstitial wasn't tried. Such a pair may heal, but where it doesn't it can be much cheaper than the two apart. Such a cell is neutral, but its dipole still meets its images. That is taken away as for two point charges, of the size that the two have when apart, in the static permittivity, and half of it joins the error bar, taken at their nominal charges if those are larger.

The supercell of 60 atoms, the settings of VASP's r²SCAN+rVV10, the formation energy and the crystal's chemical potentials are those of the native point defects. There the perfect cell's energy was −945.5577 eV, and HSE06's band edges gave E_v = 1.870 eV and a gap of 3.69 eV.

## The Ge-on-Si antisite with the Si-on-Ge antisite

The two sites are 4.96 Å apart in the perfect crystal. VASP printed this energy after each step of the relaxation, in eV, and then these last iterations.

```
   1 F= -.94239774E+03 E0= -.94239774E+03  d E =-.151384E-19
   1 F= -.94521367E+03 E0= -.94521367E+03  d E =-.945214E+03
   2 F= -.94449447E+03 E0= -.94449447E+03  d E =-.944494E+03
   3 F= -.94546988E+03 E0= -.94546988E+03  d E =-.945470E+03
   4 F= -.94535802E+03 E0= -.94535802E+03  d E =-.945358E+03
   5 F= -.94552882E+03 E0= -.94552882E+03  d E =-.945529E+03
   6 F= -.94546065E+03 E0= -.94546065E+03  d E =-.945461E+03
   7 F= -.94554942E+03 E0= -.94554942E+03  d E =-.945549E+03
   8 F= -.94552997E+03 E0= -.94552997E+03  d E =-.945530E+03
   9 F= -.94555339E+03 E0= -.94555339E+03  d E =-.945553E+03
  10 F= -.94552818E+03 E0= -.94552818E+03  d E =-.945528E+03
  11 F= -.94555557E+03 E0= -.94555557E+03  d E =-.945556E+03
  12 F= -.94555141E+03 E0= -.94555141E+03  d E =-.945551E+03
  13 F= -.94555584E+03 E0= -.94555584E+03  d E =-.945556E+03
  14 F= -.94554968E+03 E0= -.94554968E+03  d E =-.945550E+03
  15 F= -.94555672E+03 E0= -.94555672E+03  d E =-.945557E+03
  16 F= -.94554858E+03 E0= -.94554858E+03  d E =-.945549E+03
   1 F= -.94554856E+03 E0= -.94554856E+03  d E =-.158629E-19

       N       E                     dE             d eps       ncg     rms          rms(c)
DAV:   1    -0.945548608563E+03   -0.94555E+03   -0.61050E-04   360   0.988E-02    0.360E-02
DAV:   2    -0.945548559307E+03    0.49256E-04   -0.15062E-04   256   0.565E-02    0.240E-02
DAV:   3    -0.945548563193E+03   -0.38855E-05   -0.33381E-04   328   0.515E-02    0.190E-02
DAV:   4    -0.945548563680E+03   -0.48764E-06   -0.58144E-05   240   0.284E-02
   1 F= -.94554856E+03 E0= -.94554856E+03  d E =-.158629E-19

  free  energy   TOTEN  =      -945.54856368 eV
  energy  without entropy=     -945.54856368  energy(sigma->0) =     -945.54856368
```

With the other k-point the same atoms gave this.

```
   1 F= -.94535726E+03 E0= -.94535726E+03  d E =-.469418E-51
```

Among the native defects, the two relaxed states gave these values.

| State | E_defect − E_perfect (eV) | Far atoms' constant (V) | E_corr (eV) | E_f against the pure elements, at E_F = 0 (eV) |
|---|---|---|---|---|
| Ge-on-Si antisite at 0 | −1.481 | 0.000 | 0.000 | 3.60 |
| Si-on-Ge antisite at 0 | 1.485 | 0.000 | 0.000 | −3.60 |

The pair's cell lies −945.5486 − (−945.5577) = 0.009 eV from the perfect one, and its largest force ended at 0.166 eV/Å. The relaxation and the second sampling of k took 15 min of wall time on 16 CPU cores. Far apart the two are cheapest at charges 0 and 0, where they cost (−1.481) + (0.000) + (1.485) + (0.000) = 0.004 eV, counting each one's difference and its correction. Their binding energy is 0.004 − (0.009) = −0.01 ± 0.03 eV, where a positive value means that they attract. The error bar covers the k-points, the corrections and the three relaxations, and leaves out strain between images and the functional. An exchange adds and removes nothing, so the pair costs 0.01 eV under any conditions.

## The Pb-on-Zr antisite with the Zr-on-Pb antisite

The two sites are 4.17 Å apart in the perfect crystal. VASP printed this energy after each step of the relaxation, in eV, and then these last iterations.

```
   1 F= -.94463075E+03 E0= -.94463075E+03  d E =-.147789E-16
   1 F= -.94429397E+03 E0= -.94429397E+03  d E =-.944294E+03
   2 F= -.94504680E+03 E0= -.94504680E+03  d E =-.945047E+03
   3 F= -.94457937E+03 E0= -.94457937E+03  d E =-.944579E+03
   4 F= -.94518188E+03 E0= -.94518188E+03  d E =-.945182E+03
   5 F= -.94505521E+03 E0= -.94505521E+03  d E =-.945055E+03
   6 F= -.94520874E+03 E0= -.94520874E+03  d E =-.945209E+03
   7 F= -.94519774E+03 E0= -.94519774E+03  d E =-.945198E+03
   8 F= -.94521128E+03 E0= -.94521128E+03  d E =-.945211E+03
   9 F= -.94519784E+03 E0= -.94519784E+03  d E =-.945198E+03
  10 F= -.94521752E+03 E0= -.94521752E+03  d E =-.945218E+03
  11 F= -.94519864E+03 E0= -.94519864E+03  d E =-.945199E+03
  12 F= -.94522309E+03 E0= -.94522309E+03  d E =-.945223E+03
  13 F= -.94519083E+03 E0= -.94519083E+03  d E =-.945191E+03
  14 F= -.94522572E+03 E0= -.94522572E+03  d E =-.945226E+03
  15 F= -.94522156E+03 E0= -.94522156E+03  d E =-.945222E+03
  16 F= -.94522743E+03 E0= -.94522743E+03  d E =-.945227E+03
  17 F= -.94521756E+03 E0= -.94521756E+03  d E =-.945218E+03
  18 F= -.94522853E+03 E0= -.94522853E+03  d E =-.945229E+03
  19 F= -.94521297E+03 E0= -.94521297E+03  d E =-.945213E+03
   1 F= -.94521296E+03 E0= -.94521296E+03  d E =-.886233E-12
   1 F= -.94522851E+03 E0= -.94522851E+03  d E =-.360720E-17

       N       E                     dE             d eps       ncg     rms          rms(c)
...
DAV:   5    -0.945232189405E+03    0.63280E-02   -0.93677E-02   664   0.859E-01    0.587E-01
DAV:   6    -0.945229600584E+03    0.25888E-02   -0.33318E-02   584   0.469E-01    0.273E-01
DAV:   7    -0.945228784817E+03    0.81577E-03   -0.46670E-03   584   0.246E-01    0.144E-01
DAV:   8    -0.945228478790E+03    0.30603E-03   -0.46771E-03   592   0.257E-01    0.845E-02
DAV:   9    -0.945228605878E+03   -0.12709E-03   -0.26646E-03   520   0.124E-01    0.958E-02
DAV:  10    -0.945228511692E+03    0.94186E-04   -0.55340E-04   376   0.652E-02
   1 F= -.94522851E+03 E0= -.94522851E+03  d E =-.360720E-17

  free  energy   TOTEN  =      -945.22851169 eV
  energy  without entropy=     -945.22851169  energy(sigma->0) =     -945.22851169
```

With the other k-point the same atoms gave this.

```
   1 F= -.94505688E+03 E0= -.94505688E+03  d E =-.244071E-18
```

Among the native defects, the two relaxed states gave these values.

| State | E_defect − E_perfect (eV) | Far atoms' constant (V) | E_corr (eV) | E_f against the pure elements, at E_F = 0 (eV) |
|---|---|---|---|---|
| Pb-on-Zr antisite at 0 | −24.344 | 0.000 | 0.000 | 9.02 |
| Zr-on-Pb antisite at 0 | 24.760 | 0.000 | 0.000 | −8.61 |

The pair's cell lies −945.2285 − (−945.5577) = 0.329 eV from the perfect one, and its largest force ended at 0.120 eV/Å. The relaxation and the second sampling of k took 13 min of wall time on 16 CPU cores. Far apart the two are cheapest at charges 0 and 0, where they cost (−24.344) + (0.000) + (24.760) + (0.000) = 0.416 eV, counting each one's difference and its correction. Their binding energy is 0.416 − (0.329) = 0.09 ± 0.05 eV, where a positive value means that they attract. The error bar covers the k-points, the corrections and the three relaxations, and leaves out strain between images and the functional. An exchange adds and removes nothing, so the pair costs 0.33 eV under any conditions.

## The Ti-on-Zr antisite with the Zr-on-Ti antisite

The two sites are 5.81 Å apart in the perfect crystal. VASP printed this energy after each step of the relaxation, in eV, and then these last iterations.

```
   1 F= -.94308026E+03 E0= -.94308026E+03  d E =-.543900E-45
   1 F= -.94269796E+03 E0= -.94269796E+03  d E =-.942698E+03
   2 F= -.94420742E+03 E0= -.94420742E+03  d E =-.944207E+03
   3 F= -.94381923E+03 E0= -.94381923E+03  d E =-.943819E+03
   4 F= -.94461548E+03 E0= -.94461548E+03  d E =-.944615E+03
   5 F= -.94398131E+03 E0= -.94398131E+03  d E =-.943981E+03
   6 F= -.94471050E+03 E0= -.94471050E+03  d E =-.944710E+03
   7 F= -.94464979E+03 E0= -.94464979E+03  d E =-.944650E+03
   8 F= -.94473595E+03 E0= -.94473595E+03  d E =-.944736E+03
   9 F= -.94471916E+03 E0= -.94471916E+03  d E =-.944719E+03
  10 F= -.94473983E+03 E0= -.94473983E+03  d E =-.944740E+03
  11 F= -.94471152E+03 E0= -.94471152E+03  d E =-.944712E+03
  12 F= -.94474576E+03 E0= -.94474576E+03  d E =-.944746E+03
  13 F= -.94474123E+03 E0= -.94474123E+03  d E =-.944741E+03
  14 F= -.94474724E+03 E0= -.94474724E+03  d E =-.944747E+03
  15 F= -.94474062E+03 E0= -.94474062E+03  d E =-.944741E+03
  16 F= -.94474922E+03 E0= -.94474922E+03  d E =-.944749E+03
  17 F= -.94473599E+03 E0= -.94473599E+03  d E =-.944736E+03
  18 F= -.94475167E+03 E0= -.94475167E+03  d E =-.944752E+03
  19 F= -.94474295E+03 E0= -.94474295E+03  d E =-.944743E+03
   1 F= -.94474293E+03 E0= -.94474293E+03  d E =-.312352E-41

       N       E                     dE             d eps       ncg     rms          rms(c)
DAV:   1    -0.944743012584E+03   -0.94474E+03   -0.10073E-03   440   0.116E-01    0.559E-02
DAV:   2    -0.944742923330E+03    0.89254E-04   -0.45495E-04   368   0.795E-02    0.261E-02
DAV:   3    -0.944742919884E+03    0.34462E-05   -0.19107E-04   256   0.470E-02    0.184E-02
DAV:   4    -0.944742925864E+03   -0.59802E-05   -0.77703E-05   240   0.324E-02
   1 F= -.94474293E+03 E0= -.94474293E+03  d E =-.312352E-41

  free  energy   TOTEN  =      -944.74292586 eV
  energy  without entropy=     -944.74292586  energy(sigma->0) =     -944.74292586
```

With the other k-point the same atoms gave this.

```
   1 F= -.94454733E+03 E0= -.94454733E+03  d E =-.349480E-22
```

Among the native defects, the two relaxed states gave these values.

| State | E_defect − E_perfect (eV) | Far atoms' constant (V) | E_corr (eV) | E_f against the pure elements, at E_F = 0 (eV) |
|---|---|---|---|---|
| Ti-on-Zr antisite at 0 | 11.309 | 0.000 | 0.000 | 1.47 |
| Zr-on-Ti antisite at 0 | −10.607 | 0.000 | 0.000 | −0.77 |

The pair's cell lies −944.7429 − (−945.5577) = 0.815 eV from the perfect one, and its largest force ended at 0.170 eV/Å. The relaxation and the second sampling of k took 14 min of wall time on 16 CPU cores. Far apart the two are cheapest at charges 0 and 0, where they cost (11.309) + (0.000) + (−10.607) + (0.000) = 0.702 eV, counting each one's difference and its correction. Their binding energy is 0.702 − (0.815) = −0.11 ± 0.03 eV, where a positive value means that they attract. The error bar covers the k-points, the corrections and the three relaxations, and leaves out strain between images and the functional. An exchange adds and removes nothing, so the pair costs 0.81 eV under any conditions.

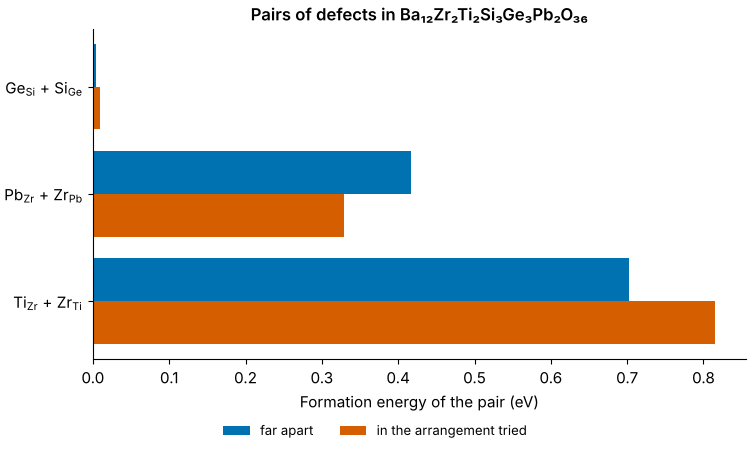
Each neutral pair's formation energy with its two defects far apart, and with the second on the nearest site of its kind to the first one's chosen site, which needn't be the closest pair in the crystal. The difference is their binding energy. A subscript is the site.

One arrangement of each pair was tried: the first defect on its chosen site, and the second on the nearest to that, which needn't be its own best. Another may bind more strongly.
